# Phonon polaritons: Sc3Si2As3F32, polymorph S1

The nominal charges in Sc3Si2As3F32 are Sc +3, Si +4, As +5 and F -1.

The modes are from r²SCAN+rVV10, and the response to a field from r²SCAN, in our DFT code.

Light and a polar vibration of the same frequency mix into a phonon polariton. Its wave vector is k = 2πν√ε(ν), where ε(ν) is ε∞ plus each mode's S/(ν₀² − ν²). The strengths S follow from the Born charges and the modes, and are printed in the log of the infrared spectrum.

With ε∞ of 1.999, 1.995 and 1.924 along x, y and z, and without damping, these give the following. A dash marks a negative permittivity, at which no wave travels. Only the diagonal is used, which is approximate in a crystal of this low symmetry.

| cm⁻¹ | ε xx | ε yy | ε zz | k/2π along x, y, z's fields (cm⁻¹) |
| --- | --- | --- | --- | --- |
| 15.4 | 5.29 | 5.62 | 3.93 | 35 36 31 |
| 30.4 | 5.44 | 6.13 | 4.15 | 71 75 62 |
| 45.4 | 5.34 | 5.64 | 3.46 | 105 108 84 |
| 60.4 | 5.45 | 6.74 | 3.69 | 141 157 116 |
| 75.4 | 7.03 | 7.03 | 3.86 | 200 200 148 |
| 90.4 | 5.90 | 5.71 | 3.78 | 220 216 176 |
| 105.4 | -1.04 | -1.42 | 5.38 | – – 245 |
| 120.4 | 8.24 | 5.82 | 3.41 | 346 290 222 |
| 135.4 | 3.49 | 2.76 | 4.28 | 253 225 280 |
| 150.4 | 9.96 | 6.29 | 3.25 | 475 377 271 |
| 165.4 | 3.59 | 3.82 | 4.72 | 313 323 359 |
| 180.4 | 6.60 | 5.14 | 4.37 | 463 409 377 |
| 195.4 | 15.23 | 55.58 | 7.53 | 763 1457 536 |
| 210.4 | 4.61 | 3.28 | 7.20 | 452 381 565 |
| 225.4 | -2.80 | 4.24 | 5.44 | – 464 526 |
| 240.4 | 4.79 | 3.54 | 3.18 | 526 453 428 |
| 255.4 | -3.79 | 3.51 | 5.07 | – 478 575 |
| 270.4 | 4.05 | 8.38 | 10.58 | 544 783 880 |
| 285.4 | 4.19 | 34.02 | 17.17 | 584 1665 1182 |
| 300.4 | 4.50 | 4.06 | 2.10 | 637 606 436 |
| 315.4 | 6.94 | 10.27 | 5.20 | 831 1011 719 |
| 330.4 | -27.94 | 3.93 | -11.28 | – 655 – |
| 345.4 | 9.57 | -6.56 | 0.31 | 1069 – 192 |
| 360.4 | -1.13 | 2.87 | -11.87 | – 610 – |
| 375.4 | 3.59 | -5.68 | -3.76 | 712 – – |
| 390.4 | -1.06 | 0.34 | 0.95 | – 228 381 |
| 405.4 | 13.01 | 1.44 | 0.89 | 1463 487 382 |
| 420.4 | 3.10 | 3.01 | 1.17 | 740 729 456 |
| 435.4 | 0.64 | 5.39 | 1.71 | 347 1011 570 |
| 450.4 | 4.67 | 18.68 | 2.25 | 973 1947 675 |
| 465.4 | -13.88 | -1.55 | 3.82 | – – 909 |
| 480.4 | 68.42 | 27.01 | 3.14 | 3974 2497 852 |
| 495.4 | -2.28 | -2.41 | 3.90 | – – 978 |
| 510.4 | -2.76 | -0.84 | -44.16 | – – – |
| 525.4 | -0.20 | 0.01 | 1.20 | – 62 575 |
| 540.4 | 0.30 | 0.60 | 6.86 | 294 417 1416 |
| 555.4 | 2.40 | 0.84 | -2.33 | 860 509 – |
| 570.4 | 0.72 | 1.02 | -0.32 | 483 577 – |
| 585.4 | 1.00 | 1.39 | 0.45 | 586 691 391 |
| 600.4 | -0.26 | -5.78 | 0.79 | – – 535 |
| 615.4 | 1.34 | 1.52 | 1.18 | 713 759 670 |
| 630.4 | 1.59 | 2.08 | 1.48 | 794 909 767 |
| 645.4 | 2.09 | 4.55 | 1.86 | 933 1376 880 |
| 660.4 | 3.54 | 6.31 | 2.40 | 1242 1658 1024 |
| 675.4 | 1.65 | -0.13 | 9.27 | 867 – 2056 |
| 690.4 | 1.77 | 0.88 | -0.18 | 918 649 – |
| 705.4 | 3.01 | 1.39 | 1.81 | 1224 831 950 |
| 720.4 | 3.15 | 1.52 | 0.82 | 1278 887 654 |
| 735.4 | 1.77 | 2.04 | 1.73 | 978 1052 968 |
| 750.4 | 1.23 | 0.60 | 0.65 | 832 582 605 |
| 765.4 | -2.62 | -0.64 | 3.01 | – – 1328 |
| 780.4 | 0.22 | 2.41 | 0.50 | 363 1210 554 |
| 795.4 | 0.79 | 0.46 | 1.02 | 706 541 804 |
| 810.4 | 1.04 | 0.96 | 1.23 | 826 795 898 |
| 825.4 | 1.19 | 1.17 | 1.37 | 902 892 965 |
| 840.4 | 1.30 | 1.30 | 1.48 | 960 959 1022 |
| 855.4 | 1.39 | 1.40 | 1.59 | 1010 1014 1077 |
| 870.4 | 1.47 | 1.50 | 1.70 | 1055 1064 1135 |
| 885.4 | 1.54 | 1.59 | 1.85 | 1098 1115 1206 |
| 900.4 | 1.60 | 1.69 | 2.13 | 1141 1171 1313 |
| 915.4 | 1.67 | 1.92 | 3.14 | 1184 1269 1622 |
| 930.4 | 1.74 | 1.41 | -0.56 | 1228 1103 – |
| 945.4 | 1.83 | 1.77 | 1.09 | 1279 1257 986 |
| 960.4 | 1.94 | 1.98 | 1.44 | 1339 1351 1154 |
| 975.4 | 2.12 | 2.34 | 1.70 | 1419 1493 1273 |
| 990.4 | 2.50 | 4.05 | 2.28 | 1566 1993 1494 |
| 1005.4 | 3.84 | 0.10 | 1.69 | 1970 311 1305 |
| 1020.4 | 0.97 | 2.35 | 8.64 | 1004 1564 3000 |
| 1035.4 | -1.18 | 0.45 | 0.95 | – 694 1007 |
| 1050.4 | 0.22 | 0.66 | 0.67 | 497 851 857 |
| 1065.4 | 0.96 | 1.13 | 1.11 | 1045 1132 1125 |
| 1080.4 | 1.19 | 1.28 | 1.26 | 1176 1222 1213 |
| 1095.4 | 1.31 | 1.37 | 1.34 | 1252 1281 1270 |
| 1110.4 | 1.39 | 1.43 | 1.40 | 1307 1327 1314 |
| 1125.4 | 1.44 | 1.47 | 1.44 | 1352 1366 1353 |
| 1140.4 | 1.49 | 1.51 | 1.48 | 1390 1401 1387 |
| 1155.4 | 1.52 | 1.54 | 1.51 | 1426 1433 1419 |
| 1170.4 | 1.55 | 1.56 | 1.53 | 1458 1464 1449 |
| 1185.4 | 1.58 | 1.59 | 1.55 | 1489 1493 1478 |
| 1200.4 | 1.60 | 1.61 | 1.57 | 1518 1522 1505 |
| 1215.4 | 1.62 | 1.62 | 1.59 | 1546 1549 1532 |
| 1230.4 | 1.64 | 1.64 | 1.60 | 1574 1576 1558 |
| 1245.4 | 1.65 | 1.65 | 1.62 | 1601 1602 1584 |
| 1260.4 | 1.67 | 1.67 | 1.63 | 1627 1628 1609 |
| 1275.4 | 1.68 | 1.68 | 1.64 | 1653 1653 1634 |
| 1290.4 | 1.69 | 1.69 | 1.65 | 1678 1678 1658 |
| 1305.4 | 1.70 | 1.70 | 1.66 | 1703 1703 1683 |

Where some of the whole tensor's principal values are negative and others positive the crystal is hyperbolic, and guides light on cones. These are the ranges over which the number of negative values stays the same, leaving out those narrower than 3 cm⁻¹:

| From (cm⁻¹) | To (cm⁻¹) | Signs |
| --- | --- | --- |
| 123 | 127 | one principal value negative |
| 154 | 159 | one principal value negative |
| 196 | 203 | one principal value negative |
| 223 | 227 | one principal value negative |
| 254 | 257 | one principal value negative |
| 275 | 280 | one principal value negative |
| 287 | 290 | two negative |
| 290 | 296 | one principal value negative |
| 320 | 323 | one principal value negative |
| 385 | 393 | one principal value negative |
| 396 | 403 | one principal value negative |
| 406 | 410 | one principal value negative |
| 432 | 435 | one principal value negative |
| 455 | 462 | one principal value negative |
| 462 | 467 | two negative |
| 469 | 475 | two negative |
| 481 | 510 | two negative |
| 512 | 518 | two negative |
| 520 | 523 | two negative |
| 523 | 534 | one principal value negative |
| 535 | 538 | one principal value negative |
| 544 | 556 | one principal value negative |
| 559 | 576 | one principal value negative |
| 649 | 653 | one principal value negative |
| 663 | 677 | one principal value negative |
| 679 | 683 | one principal value negative |
| 686 | 691 | one principal value negative |
| 715 | 720 | one principal value negative |
| 722 | 731 | one principal value negative |
| 744 | 752 | one principal value negative |
| 762 | 768 | two negative |
| 768 | 771 | one principal value negative |
| 772 | 780 | one principal value negative |
| 784 | 791 | one principal value negative |
| 924 | 934 | one principal value negative |
| 997 | 1007 | one principal value negative |
| 1012 | 1018 | one principal value negative |
| 1022 | 1030 | one principal value negative |
| 1033 | 1041 | one principal value negative |
| 1043 | 1052 | one principal value negative |

A flat face binds a surface polariton near where ε rises through −1, and a small sphere resonates where it rises through −2. Taking each axis as if it were isotropic, and leaving out crossings that lie within 1 cm⁻¹ of a mode with strength along that axis:

| Axis | ε = −1 (cm⁻¹) | ε = −2 (cm⁻¹) |
| --- | --- | --- |
| x | 125, 156, 160, 192, 198, 226, 233, 250, 256, 284, 331, 344, 372, 383, 390, 408, 435, 444, 476, 506, 512, 666, 718, 724, 746, 767, 774, 1016, 1036, 1046 | 125, 155, 192, 197, 226, 249, 256, 284, 331, 344, 372, 382, 390, 408, 434, 444, 467, 475, 497, 665, 717, 723, 745, 766, 773, 1015, 1035, 1045 |
| y | 133, 149, 157, 200, 262, 277, 289, 322, 338, 356, 376, 380, 398, 466, 473, 507, 601, 651, 671, 749, 765, 788, 1002, 1034, 1045 | 133, 149, 157, 200, 262, 276, 288, 322, 338, 348, 355, 366, 369, 397, 465, 472, 498, 650, 669, 749, 761, 764, 786, 1001, 1044 |
| z | 278, 292, 331, 340, 345, 348, 352, 369, 372, 376, 379, 385, 398, 470, 512, 523, 536, 563, 680, 689, 718, 746, 768, 774, 929, 998, 1026, 1045 | 278, 291, 340, 345, 352, 359, 371, 397, 512, 522, 536, 558, 680, 688, 717, 746, 773, 928, 1025 |

With a break of under 0.5 cm⁻¹ taken as none, the widest band in which ε is under −1 is 480.6–505.9 cm⁻¹ along x, 481.3–506.9 cm⁻¹ along y and 544.2–563.3 cm⁻¹ along z. Such a band can end within 1 cm⁻¹ of a mode, and so at a crossing that the table leaves out.

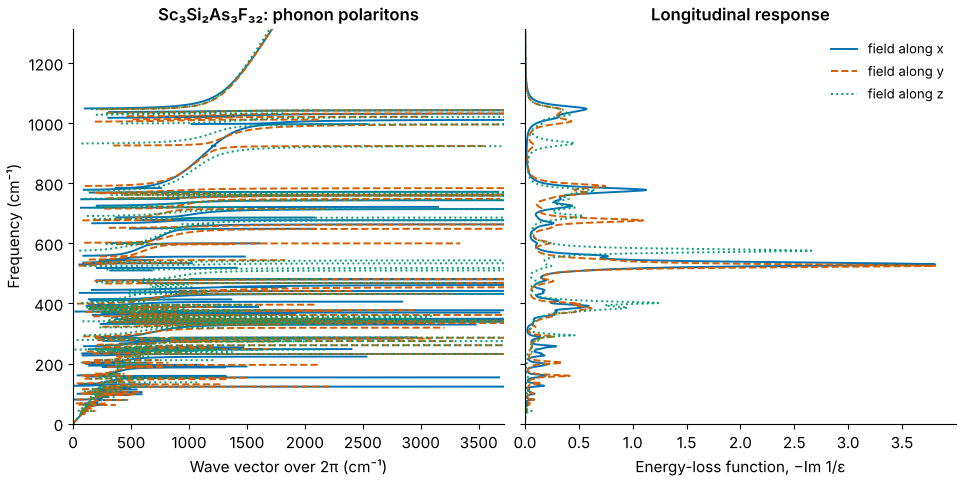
Left: the dispersion of light in polymorph S1 of Sc3Si2As3F32, without damping, for a field along each Cartesian axis. No wave travels where a curve is missing. Right: the energy-loss function with the assumed widths, which peaks at the longitudinal frequencies.

The widest ranges over which it is hyperbolic without a break, on a grid with steps of 0.22 cm⁻¹, are 544–576, 481–510 and 455–478 cm⁻¹.
